# Inelastic neutron scattering: SrCuHg3Au2I12, polymorph S455

The nominal charges in SrCuHg3Au2I12 are Sr +2, Cu +2, Hg +2, Au +1 and I -1.

The phonons here are calculated in the learned interatomic potential that was used for the structure search.

A neutron that creates a phonon loses that phonon's energy, so the scattering at each momentum transfer Q maps the spectrum. For one mode of angular frequency ω and eigenvector e, the strength is |Σ b·exp(−Q·U·Q/2)·(Q·e)/√m|²·(n + 1)·ħ/(2ω). Σ runs over the primitive cell's N atoms, b is the natural element's coherent scattering length in pymatgen's table, U the atom's mean square displacement, m its mass and n the mode's occupation. The dynamical matrix is taken at Q with the atoms' positions in its phases, so e already holds the phase factor through which the atoms interfere. S(Q, E) is the sum of the strengths in an energy bin, averaged over the directions of Q, and divided by N and by the bin's width. Modes under 0.1 THz are left out.

## Polymorph S455

The phonons are the learned potential's, from a supercell of 190 atoms. In each of 40 shells of Q, 0.25 1/Å thick, 100 vectors were drawn at random. The table gives S(Q, E) in thousandths of fm² per meV and atom, averaged over ranges of Q in 1/Å. Empty rows are skipped. Below the optical modes the scattering comes from few of the vectors, and is the least sure. Warming fills the low modes, but its thermal factor also weakens every one-phonon line, so the warm spectrum can lie under the cold one at high energies.

| Energy (meV) | 20 K, Q 0 to 2 | 20 K, Q 2 to 4 | 20 K, Q 4 to 6 | 20 K, Q 6 to 8 | 20 K, Q 8 to 10 | 300 K, Q 2 to 10 |
| --- | --- | --- | --- | --- | --- | --- |
| 0.0 to 0.7 | 0.5 | 71.6 | 69.9 | 67.2 | 203.0 | 300.7 |
| 0.7 to 1.3 | 25.4 | 174.3 | 384.5 | 761.2 | 1132.0 | 1139.5 |
| 1.3 to 2.0 | 56.7 | 444.5 | 1076.4 | 1920.0 | 2690.8 | 2080.7 |
| 2.0 to 2.7 | 55.5 | 493.4 | 1258.4 | 2029.9 | 2915.9 | 1942.3 |
| 2.7 to 3.3 | 37.1 | 301.8 | 764.9 | 1361.7 | 1950.9 | 1230.1 |
| 3.3 to 4.0 | 24.1 | 203.8 | 508.9 | 876.3 | 1165.9 | 783.2 |
| 4.0 to 4.6 | 18.3 | 156.6 | 400.0 | 673.8 | 926.9 | 618.2 |
| 4.6 to 5.3 | 15.0 | 141.3 | 351.8 | 650.8 | 888.0 | 564.7 |
| 5.3 to 6.0 | 11.7 | 110.8 | 274.9 | 491.2 | 712.8 | 407.7 |
| 6.0 to 6.6 | 10.3 | 88.2 | 229.9 | 400.5 | 573.7 | 314.5 |
| 6.6 to 7.3 | 10.0 | 79.6 | 196.9 | 353.0 | 491.6 | 262.0 |
| 7.3 to 8.0 | 6.2 | 49.9 | 134.5 | 233.6 | 329.1 | 174.3 |
| 8.0 to 8.6 | 3.9 | 30.9 | 79.0 | 144.5 | 206.1 | 100.1 |
| 8.6 to 9.3 | 3.1 | 19.9 | 54.4 | 102.0 | 144.4 | 63.0 |
| 9.3 to 9.9 | 3.3 | 23.7 | 64.0 | 105.5 | 160.4 | 67.4 |
| 9.9 to 10.6 | 4.2 | 28.8 | 73.4 | 130.9 | 192.7 | 77.5 |
| 10.6 to 11.3 | 1.7 | 10.1 | 29.0 | 49.7 | 68.2 | 28.4 |
| 11.3 to 11.9 | 4.1 | 26.3 | 61.8 | 111.4 | 159.0 | 64.5 |
| 11.9 to 12.6 | 1.5 | 9.3 | 21.8 | 42.9 | 59.4 | 23.1 |
| 12.6 to 13.3 | 0.0 | 0.5 | 1.2 | 1.5 | 3.3 | 1.1 |
| 13.3 to 13.9 | 1.4 | 6.0 | 16.6 | 30.0 | 47.3 | 14.9 |
| 13.9 to 14.6 | 2.9 | 15.7 | 38.1 | 62.4 | 100.1 | 31.8 |
| 14.6 to 15.2 | 2.3 | 13.6 | 34.0 | 67.4 | 89.0 | 32.8 |
| 15.2 to 15.9 | 2.3 | 13.4 | 34.9 | 54.9 | 98.4 | 31.8 |
| 15.9 to 16.6 | 1.0 | 6.9 | 17.8 | 31.9 | 49.3 | 13.8 |
| 16.6 to 17.2 | 2.0 | 12.3 | 32.4 | 57.1 | 85.1 | 27.2 |
| 17.2 to 17.9 | 2.7 | 16.7 | 41.5 | 77.5 | 118.7 | 35.8 |
| 17.9 to 18.6 | 0.7 | 5.2 | 12.0 | 22.6 | 32.7 | 10.2 |
| 18.6 to 19.2 | 3.5 | 14.9 | 38.3 | 69.7 | 106.7 | 27.1 |
| 19.2 to 19.9 | 0.0 | 0.1 | 1.0 | 1.2 | 1.0 | 0.5 |
| 20.6 to 21.2 | 1.6 | 6.0 | 16.0 | 28.9 | 50.0 | 11.4 |
| 21.2 to 21.9 | 2.8 | 13.2 | 35.6 | 66.7 | 94.9 | 23.9 |
| 22.5 to 23.2 | 2.7 | 9.3 | 24.8 | 47.8 | 71.6 | 16.2 |
| 23.2 to 23.9 | 2.0 | 7.2 | 21.5 | 39.9 | 57.0 | 9.2 |
| 23.9 to 24.5 | 1.7 | 7.0 | 17.7 | 30.2 | 59.0 | 9.0 |
| 24.5 to 25.2 | 0.7 | 3.4 | 8.1 | 15.4 | 22.1 | 4.0 |
| 25.2 to 25.9 | 2.3 | 9.9 | 24.6 | 43.6 | 77.1 | 12.2 |

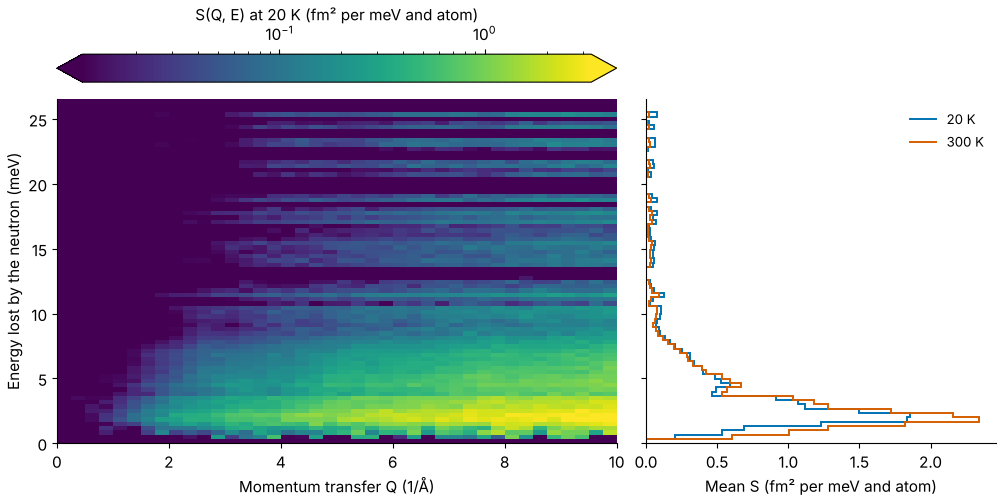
The coherent one-phonon scattering by a powder of S455 at 20 K (left, on a logarithmic scale), and its mean over Q from 2 to 10 1/Å at two temperatures (right). The speckle comes from sampling 100 vectors in each shell of Q.

These are the peaks of the mean spectrum at 20 K. A peak is a bin, 0.33 meV wide, that stands over three combined standard errors above the dip between it and any higher one. The search starts after the first bin that lies wholly above 0.1 THz, and at most the ten highest are listed.

| Energy (meV) | THz | S (fm² per meV and atom) | Standard error of S over ten batches of directions |
| --- | --- | --- | --- |
| 2.2 | 0.52 | 1.8545 | ±0.0311 |
| 4.5 | 1.08 | 0.5885 | ±0.0109 |
| 10.1 | 2.44 | 0.1067 | ±0.0037 |
| 11.4 | 2.77 | 0.1254 | ±0.0020 |
| 15.4 | 3.73 | 0.0648 | ±0.0030 |
| 17.1 | 4.13 | 0.0734 | ±0.0018 |
| 17.7 | 4.29 | 0.0773 | ±0.0018 |
| 18.7 | 4.53 | 0.0750 | ±0.0028 |
| 23.0 | 5.57 | 0.0647 | ±0.0018 |
| 25.4 | 6.13 | 0.0775 | ±0.0024 |

## Limits

As a test, six supercells were drawn from the harmonic phonons' own distribution of displacements, with zero-point motion. This is the rms force that the harmonic constants miss in them, as a share of the whole, at the first of 100, 300 and 600 K where it passes 40%. A large share need not shift an element's mean frequency much.

| T (K) | All atoms of S455 | Cu | Sr | I | Au | Hg |
| --- | --- | --- | --- | --- | --- | --- |
| 300 | 50% | 44% | 38% | 48% | 56% | 53% |

The bars cover the sampling alone. Incoherent scattering, absorption, scattering by several phonons and the modes' widths are left out, as is which Q and E an instrument can reach. In S455 50% of the rms force at 300 K isn't harmonic, so its values at that temperature and above are rough. No separate long-range electric term is added to the phonons, so the splitting of longitudinal from transverse optical modes is missing at Γ and rough near it. Neutrons are strongly absorbed by natural Hg, and that absorption is left out.
